# The orderings of KTl2Zn12Ag6Au3F36 on framework F3

The nominal charges in KTl2Zn12Ag6Au3F36 are K +1, Tl +1, Zn +2, Ag +1, Au +1 and F -1. This lists ways in which its elements can be arranged on one framework, each relaxed, atoms and cell together. These energies come from a learned interatomic potential, not from DFT, and are for static structures at zero pressure.

Framework F3 was taken from state S374. In its cell of 60 atoms, K, Ag, Au and Tl share sites, which gives 55440 arrangements. With the shared sites taken as alike it has space group P1, and 1 symmetry operations map the cell on itself. 1035 distinct ones were relaxed. A lattice cluster expansion proposed most of them, by importance sampling, but every energy is the potential's own. In 197 the atoms left the framework as they relaxed.

The mean cell, in Å and degrees: a 7.490, b 9.267, c 12.584, α 93.4, β 94.1, γ 112.3
Its other atoms, in fractional coordinates:
Zn 0.861 0.117 0.287
Zn 0.259 0.006 0.796
Zn 0.355 0.112 0.283
Zn 0.205 0.445 0.285
Zn 0.587 0.341 0.801
Zn 0.703 0.456 0.291
Zn 0.098 0.345 0.801
Zn 0.305 0.290 0.024
Zn 0.529 0.786 0.293
Zn 0.930 0.667 0.796
Zn 0.032 0.784 0.290
Zn 0.421 0.668 0.794
F 0.843 0.599 0.186
F 0.225 0.496 0.697
F 0.901 0.636 0.638
F 0.216 0.411 0.127
F 0.564 0.017 0.285
F 0.547 0.119 0.820
F 0.952 0.694 0.957
F 0.883 0.145 0.444
F 0.549 0.294 0.377
F 0.584 0.822 0.906
F 0.292 0.238 0.781
F 0.157 0.214 0.293
F 0.172 0.930 0.186
F 0.512 0.773 0.667
F 0.247 0.977 0.638
F 0.492 0.768 0.136
F 0.899 0.350 0.274
F 0.887 0.437 0.821
F 0.274 0.069 0.961
F 0.210 0.471 0.443
F 0.897 0.634 0.396
F 0.052 0.238 0.938
F 0.633 0.569 0.793
F 0.505 0.557 0.296
F 0.467 0.256 0.162
F 0.934 0.201 0.684
F 0.588 0.313 0.641
F 0.835 0.103 0.129
F 0.230 0.674 0.283
F 0.225 0.774 0.808
F 0.559 0.365 0.964
F 0.554 0.814 0.451
F 0.222 0.960 0.393
F 0.300 0.513 0.907
F 0.974 0.894 0.792
F 0.826 0.885 0.291
The shared sites:
1 0.642 0.642 0.034
2 0.070 0.069 0.544
3 0.226 0.724 0.540
4 0.489 0.990 0.040
5 0.749 0.001 0.769
6 0.933 0.947 0.021
7 0.409 0.408 0.551
8 0.562 0.067 0.542
9 0.834 0.332 0.048
10 0.753 0.746 0.547
11 0.905 0.394 0.542
12 0.180 0.664 0.050

Each line gives the elements on the shared sites in that order, the space group before relaxing if it isn't P1, the number of arrangements that symmetry makes the same as this one, the relaxed volume in Å³/atom, and the energy in meV per atom above the lowest state of KTl2Zn12Ag6Au3F36 that the search found. These are the 100 lowest of the 1035, in no order.

Ag Tl Au Tl Au Ag Ag Ag Ag Ag Au K, ×1, 13.26, +15.4, left the framework
Ag Tl Ag Ag Au Ag Tl Au K Ag Au Ag, ×1, 13.40, +16.1, left the framework
Ag Au Ag Ag Ag Ag Au Tl Tl Ag K Au, ×1, 13.29, +15.3
Ag Au Ag Ag Ag Tl Au Tl K Au Ag Ag, ×1, 13.25, +16.9
Ag Ag K Ag Au Tl Au Ag Ag Au Tl Ag, ×1, 13.29, +17.6
Ag Au Ag K Ag Ag Au Tl Ag Au Tl Ag, ×1, 13.34, +15.0
Ag Au Ag Ag Au Ag Au Tl Tl Ag K Ag, ×1, 13.37, +17.0
Ag Au Tl Ag Au Ag Au Tl K Ag Ag Ag, ×1, 13.40, +17.5
K Au Ag Ag Ag Ag Au Tl Tl Au Ag Ag, ×1, 13.26, +17.4
Ag Au Ag Tl Ag Ag Au Tl Ag Au K Ag, ×1, 13.25, +15.5
Ag Au Ag Ag Ag K Au Tl Tl Au Ag Ag, ×1, 13.25, +16.0
Ag Ag K Ag Ag Ag Au Ag Tl Au Tl Au, ×1, 13.32, +18.4
Ag Au K Ag Ag Ag Au Ag Tl Au Tl Ag, ×1, 13.32, +14.7
Ag Tl Au Ag Ag Ag Ag Au K Tl Au Ag, ×1, 13.35, +16.2, left the framework
Ag Au K Ag Ag Ag Au Tl Ag Au Ag Tl, ×1, 13.27, +16.6
Ag Ag K Tl Au Ag Au Ag Tl Au Ag Ag, ×1, 13.27, +18.3
Ag Au Ag Ag Au Ag Au Tl K Ag Tl Ag, ×1, 13.38, +17.3
Ag Au K Tl Au Ag Au Ag Ag Ag Tl Ag, ×1, 13.32, +14.6
Ag Au K Ag Au Ag Ag Ag Tl Au Tl Ag, ×1, 13.34, +14.5
Ag Ag K Ag Au Ag Au Ag Tl Au Tl Ag, ×1, 13.34, +14.0
Ag Au Tl Ag Ag Ag Au Tl Ag Au K Ag, ×1, 13.34, +14.6
Ag Au Tl K Ag Ag Au Tl Ag Au Ag Ag, ×1, 13.36, +14.1
Ag Tl Au Ag Ag Ag Ag Au Tl K Au Ag, ×1, 13.34, +18.1
Ag Au K Tl Ag Ag Au Ag Tl Au Ag Ag, ×1, 13.18, +18.0
Ag Ag Au Ag Ag Ag Tl Au K Tl Au Ag, ×1, 13.35, +18.2
Ag Au Ag Tl Au Ag Au Ag Tl Ag K Ag, ×1, 13.26, +16.0
Ag Au Tl Tl Ag Ag Au K Ag Au Ag Ag, ×1, 13.33, +14.7
Ag Au Ag Ag Ag Tl Au K Tl Au Ag Ag, ×1, 13.23, +17.9
Ag Ag Tl Ag Au Ag Au Ag K Ag Tl Au, ×1, 13.38, +18.1
Ag Au K Ag Ag Tl Au Tl Ag Au Ag Ag, ×1, 13.22, +17.5
Ag Au Tl Ag Au Ag Au Ag K Ag Tl Ag, ×1, 13.40, +12.8
Ag Au Ag K Au Ag Au Ag Tl Ag Tl Ag, ×1, 13.34, +16.4
Ag Au Tl Ag Au Tl Au Ag Ag Ag K Ag, ×1, 13.30, +16.8
Ag Au Tl Ag Ag Ag Au Tl Ag Au Ag K, ×1, 13.29, +17.9
Ag Ag Ag Ag Au Tl Au Ag K Au Tl Ag, ×1, 13.29, +18.1
Ag Tl K Ag Au Ag Au Ag Tl Au Ag Ag, ×1, 13.24, +17.7
Ag Au Tl Ag Ag Ag Au K Ag Au Tl Ag, ×1, 13.35, +15.9
Ag Au Tl Tl Ag Ag Au Ag Ag Au K Ag, ×1, 13.35, +16.5
Ag Au K Ag Ag Ag Au Ag Ag Au Tl Tl, ×1, 13.30, +18.3
Ag Au Tl K Au Ag Au Ag Tl Ag Ag Ag, ×1, 13.23, +15.7
Ag Ag Tl K Au Ag Au Ag Ag Au Tl Ag, ×1, 13.43, +16.0
Ag Au Tl Ag Au Ag Au Ag Tl Ag K Ag, ×1, 13.35, +12.2
Ag Ag Tl Ag Au Ag Au Ag Tl Ag K Au, ×1, 13.35, +17.7
Ag Au Ag Ag Au Ag Au Ag Tl Tl K Ag, ×1, 13.28, +16.0
Ag Au Ag Ag Ag Ag Au K Tl Ag Tl Au, ×1, 13.32, +16.8
Ag Au K Ag Ag Ag Au Tl Tl Au Ag Ag, ×1, 13.26, +11.8
Ag Au Ag Ag Ag Ag Au Tl Ag Au Tl K, ×1, 13.33, +17.0
Ag Au Tl K Ag Ag Au Ag Ag Au Tl Ag, ×1, 13.40, +17.7
K Au Tl Ag Au Ag Au Ag Ag Ag Tl Ag, ×1, 13.40, +16.7
Ag Au Ag Tl Ag Ag Au K Ag Au Tl Ag, ×1, 13.27, +16.9
Ag Au Ag Tl Ag Ag Au Tl Ag Au Ag K, ×1, 13.06, +16.1, left the framework
Ag Au K Ag Au Ag Au Tl Ag Ag Tl Ag, ×1, 13.42, +17.7
Ag Au Ag Ag Ag Ag Au Tl K Au Ag Tl, ×1, 13.21, +17.6
Ag Au Tl Ag Ag Ag Au Ag Tl Ag K Au, ×1, 13.31, +18.3
K Au Ag Ag Ag Ag Au Tl Ag Au Tl Ag, ×1, 13.36, +18.0
Ag Au Ag Ag Ag Ag Ag Tl Tl Au K Au, ×1, 13.30, +17.3
Ag Au Tl Ag Ag Ag Au K Ag Au Ag Tl, ×1, 13.27, +18.0
Ag Au Tl Ag Ag K Au Tl Ag Au Ag Ag, ×1, 13.30, +16.5
Ag K Ag Ag Au Ag Tl Au Tl Ag Au Ag, ×1, 13.38, +16.9, left the framework
Ag Au Tl Ag Ag Ag Au Tl K Au Ag Ag, ×1, 13.31, +13.1
Ag Au K Ag Au Tl Au Ag Ag Ag Tl Ag, ×1, 13.32, +15.9
Ag Au Ag K Ag Ag Au Tl Tl Au Ag Ag, ×1, 13.27, +15.8
Ag Ag Ag Ag Ag Ag Au Tl Tl Au K Au, ×1, 13.29, +16.4
Ag Au Ag Ag Ag Ag Au Tl Tl Au K Ag, ×1, 13.28, +11.7
Ag Au K Ag Au Ag Au Ag Tl Tl Ag Ag, ×1, 13.26, +16.7
K Au Ag Tl Ag Ag Au Tl Ag Au Ag Ag, ×1, 13.10, +16.6, left the framework
Ag Au Ag Ag Ag Ag Au Tl K Au Tl Ag, ×1, 13.34, +12.6
Ag K Au Ag Ag Ag Ag Au Tl Tl Au Ag, ×1, 13.31, +16.6, left the framework
Ag Au Ag Ag Ag Tl Au Tl Ag Au K Ag, ×1, 13.23, +16.6
Ag Au K Ag Au Ag Au Ag Tl Ag Tl Ag, ×1, 13.37, +11.8
Ag Ag K Ag Au Ag Au Ag Tl Ag Tl Au, ×1, 13.35, +17.4
Ag Tl Au Ag Au Ag Tl Ag K Ag Au Ag, ×1, 13.44, +16.0, left the framework
Ag Au Ag Ag Ag Ag Au K Ag Au Tl Tl, ×1, 13.30, +17.8
Ag Ag Tl Ag Au Ag Au Ag Ag Au K Tl, ×1, 13.31, +16.8, left the framework
Ag Au K Tl Au Ag Au Ag Tl Ag Ag Ag, ×1, 13.28, +16.3
Ag Au Ag Ag Ag K Au Tl Ag Au Tl Ag, ×1, 13.33, +15.5
Ag Au Tl Ag Ag Ag Au K Tl Au Ag Ag, ×1, 13.28, +13.3
Ag Ag Tl Ag Au Ag Au Ag K Au Tl Ag, ×1, 13.39, +14.8
Ag Ag Tl Ag Au Tl Au Ag Ag Au K Ag, ×1, 13.30, +17.8
Ag Au Ag Tl Ag Ag Au Ag Tl Au K Ag, ×1, 13.22, +17.7
Ag Au Tl Ag Au K Au Ag Tl Ag Ag Ag, ×1, 13.33, +16.7
Ag Au Tl Ag Au Ag Ag Ag K Au Tl Ag, ×1, 13.38, +15.9
Ag Ag Tl Ag Au K Au Ag Ag Au Tl Ag, ×1, 13.37, +16.6
Ag Au Ag Ag Ag Ag Au Tl Ag Au K Tl, ×1, 13.29, +16.7
Ag Au Tl Ag Ag Ag Au Ag K Au Tl Ag, ×1, 13.36, +18.1
Ag Au K Ag Au Ag Au Tl Tl Ag Ag Ag, ×1, 13.38, +16.7
Ag Au Tl Ag Ag Ag Au Ag Tl Au K Ag, ×1, 13.32, +14.9
Ag Au Ag Tl Ag Ag Au K Tl Au Ag Ag, ×1, 13.19, +15.9
K Au Tl Tl Au Ag Ag Ag Ag Au Ag Ag, ×1, 13.25, +17.6, left the framework
Ag Au K Tl Ag Ag Au Tl Ag Au Ag Ag, ×1, 13.23, +15.6
Tl Au K Ag Au Ag Au Ag Ag Ag Tl Ag, ×1, 13.32, +17.0
Ag Au Tl Ag Au Ag Ag Ag Tl Au K Ag, ×1, 13.35, +15.3
Ag Ag Tl Ag Au Ag Au Ag Tl Au K Ag, ×1, 13.35, +13.6
Ag Au K Ag Ag Ag Au Tl Tl Ag Ag Au, ×1, 13.28, +15.2
Ag Au Ag Ag Ag Ag Au K Tl Au Tl Ag, ×1, 13.30, +13.1
Ag Au K Ag Ag Ag Au Tl Ag Au Tl Ag, ×1, 13.35, +14.4
Ag Au Ag Ag Ag Ag Au Tl Tl Au Ag K, ×1, 13.21, +17.1
Ag Au Ag Ag Au Tl Au Ag Tl Ag K Ag, ×1, 13.29, +17.5
Ag Au Tl K Au Ag Au Ag Ag Ag Tl Ag, ×1, 13.38, +14.8
Ag Au Tl Ag Ag Tl Au K Ag Au Ag Ag, ×1, 13.28, +18.0

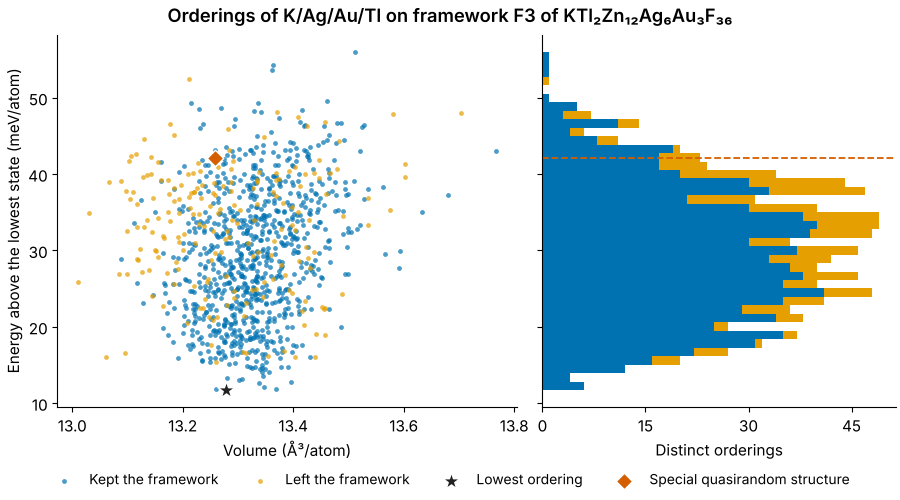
A sample of 1,035 orderings of K/Ag/Au/Tl in the 60-atom cell of framework F3, weighted towards low energies, lies from +11.7 to +56.0 meV/atom once relaxed. The special quasirandom structure lies at +42.1. In 197 the atoms left the framework.
